# Local structure and the atoms' vibrations: Y3Ga5B8O24, polymorph F1

The nominal charges in Y3Ga5B8O24 are Y +3, Ga +3, B +3 and O -2.

The phonons here are calculated in the learned interatomic potential that was used for the structure search.

Total scattering and X-ray absorption fine structure see distances between atoms, blurred by vibration. Neighbours tend to move together, so the blur is less than their separate motions would give. For two atoms joined by the unit vector d, the mean square relative displacement is σ² = d·U₁·d + d·U₂·d − 2⟨(d·u₁)(d·u₂)⟩, where U is an atom's own mean square displacement and the last term is summed over all the phonons with their phases.

Polymorph F1's values are those of ordering F1-1 (P-1, 40 atoms) alone. It stands for 100% of the weight at 300 K, which is its own and that of any other orderings that weren't calculated and are assigned to it. It is periodic, so disorder among the sites isn't included.

## Polymorph F1

The phonons are the learned potential's, from a supercell of 3400 atoms and a mesh of 12×6×6 wave vectors. Distances are those of its static structure, with no thermal expansion.

### Near contacts

Each row is a set of contacts that symmetry makes equal, in the first shell of its two elements. Two elements are listed if their shortest distance is within 1.25 times the larger of their nearest-neighbour distances. A shell ends at the widest gap in their distances that begins within 1.35 times the shortest. σ² is in Å². The last column is the share of the two atoms' separate motion at 300 K that their moving together removes.

| Pair | Length (Å) | In the primitive cell | σ² at 20 K | σ² at 100 K | σ² at 200 K | σ² at 300 K | σ² at 450 K | σ² at 600 K | Correlation |
| --- | --- | --- | --- | --- | --- | --- | --- | --- | --- |
| B–O | 1.364 | 2 | 0.0021 | 0.0021 | 0.0021 | 0.0021 | 0.0022 | 0.0024 | 71% |
| B–O | 1.366 | 2 | 0.0021 | 0.0021 | 0.0021 | 0.0021 | 0.0022 | 0.0024 | 72% |
| B–O | 1.369 | 2 | 0.0021 | 0.0021 | 0.0021 | 0.0022 | 0.0022 | 0.0024 | 72% |
| B–O | 1.369 | 2 | 0.0021 | 0.0021 | 0.0021 | 0.0022 | 0.0023 | 0.0024 | 72% |
| B–O | 1.373 | 2 | 0.0022 | 0.0022 | 0.0022 | 0.0022 | 0.0023 | 0.0025 | 71% |
| B–O | 1.374 | 2 | 0.0022 | 0.0022 | 0.0022 | 0.0022 | 0.0023 | 0.0025 | 72% |
| B–O | 1.376 | 2 | 0.0022 | 0.0022 | 0.0022 | 0.0022 | 0.0023 | 0.0025 | 72% |
| B–O | 1.378 | 2 | 0.0022 | 0.0022 | 0.0022 | 0.0022 | 0.0023 | 0.0025 | 72% |
| B–O | 1.379 | 2 | 0.0022 | 0.0022 | 0.0022 | 0.0022 | 0.0023 | 0.0025 | 69% |
| B–O | 1.380 | 2 | 0.0022 | 0.0022 | 0.0022 | 0.0023 | 0.0024 | 0.0026 | 70% |
| B–O | 1.384 | 2 | 0.0022 | 0.0022 | 0.0022 | 0.0023 | 0.0024 | 0.0026 | 68% |
| B–O | 1.390 | 2 | 0.0023 | 0.0023 | 0.0023 | 0.0023 | 0.0025 | 0.0027 | 68% |
| Ga–O | 1.913 | 2 | 0.0024 | 0.0024 | 0.0027 | 0.0031 | 0.0040 | 0.0050 | 58% |
| Ga–O | 1.937 | 2 | 0.0026 | 0.0026 | 0.0030 | 0.0035 | 0.0046 | 0.0057 | 54% |
| Ga–O | 1.940 | 2 | 0.0025 | 0.0026 | 0.0029 | 0.0035 | 0.0045 | 0.0056 | 55% |
| Ga–O | 1.946 | 2 | 0.0026 | 0.0027 | 0.0031 | 0.0038 | 0.0049 | 0.0062 | 53% |
| Ga–O | 1.947 | 2 | 0.0026 | 0.0027 | 0.0031 | 0.0037 | 0.0048 | 0.0061 | 54% |
| Ga–O | 1.980 | 2 | 0.0029 | 0.0030 | 0.0035 | 0.0042 | 0.0056 | 0.0071 | 51% |
| Ga–O | 1.982 | 2 | 0.0028 | 0.0029 | 0.0034 | 0.0042 | 0.0055 | 0.0070 | 47% |
| Ga–O | 1.991 | 2 | 0.0030 | 0.0031 | 0.0037 | 0.0045 | 0.0061 | 0.0077 | 46% |
| Ga–O | 1.998 | 2 | 0.0031 | 0.0033 | 0.0040 | 0.0051 | 0.0069 | 0.0088 | 49% |
| Ga–O | 2.002 | 2 | 0.0030 | 0.0031 | 0.0037 | 0.0046 | 0.0062 | 0.0079 | 43% |
| Ga–O | 2.030 | 2 | 0.0032 | 0.0034 | 0.0042 | 0.0053 | 0.0071 | 0.0092 | 37% |
| Ga–O | 2.040 | 2 | 0.0033 | 0.0035 | 0.0043 | 0.0055 | 0.0075 | 0.0096 | 35% |
| Ga–O | 2.043 | 2 | 0.0035 | 0.0037 | 0.0047 | 0.0061 | 0.0083 | 0.0108 | 31% |
| Ga–O | 2.051 | 2 | 0.0034 | 0.0037 | 0.0046 | 0.0059 | 0.0081 | 0.0105 | 31% |
| Ga–O | 2.123 | 2 | 0.0041 | 0.0047 | 0.0064 | 0.0086 | 0.0122 | 0.0158 | 14% |
| Y–O | 2.230 | 2 | 0.0026 | 0.0026 | 0.0030 | 0.0036 | 0.0048 | 0.0060 | 61% |
| Y–O | 2.234 | 2 | 0.0026 | 0.0027 | 0.0031 | 0.0037 | 0.0049 | 0.0061 | 60% |
| Y–O | 2.250 | 2 | 0.0027 | 0.0028 | 0.0033 | 0.0040 | 0.0052 | 0.0066 | 58% |
| Y–O | 2.264 | 2 | 0.0028 | 0.0029 | 0.0034 | 0.0041 | 0.0055 | 0.0070 | 55% |
| Y–O | 2.267 | 2 | 0.0028 | 0.0029 | 0.0034 | 0.0042 | 0.0056 | 0.0071 | 54% |
| Y–O | 2.270 | 2 | 0.0028 | 0.0029 | 0.0035 | 0.0043 | 0.0057 | 0.0073 | 55% |
| Y–O | 2.277 | 2 | 0.0028 | 0.0030 | 0.0036 | 0.0044 | 0.0059 | 0.0075 | 54% |
| Y–O | 2.282 | 2 | 0.0029 | 0.0030 | 0.0036 | 0.0044 | 0.0059 | 0.0075 | 54% |
| Y–O | 2.282 | 2 | 0.0029 | 0.0030 | 0.0036 | 0.0044 | 0.0059 | 0.0076 | 53% |

Where a shell is narrow, a measurement sees its thermal σ² and the static variance of its lengths added together. By kind, and split at any gap of over 0.2 Å, these are:

| Pair | Contacts in the primitive cell | Mean length (Å) | Static variance (Å²) | Thermal σ² at 20 K (Å²) | At 300 K | Range of lengths (Å) | Range of σ² at 300 K |
| --- | --- | --- | --- | --- | --- | --- | --- |
| B–O | 24 | 1.375 | 0.0001 | 0.0022 | 0.0022 | 1.364 to 1.390 | 0.0021 to 0.0023 |
| Ga–O | 30 | 1.995 | 0.0029 | 0.0030 | 0.0048 | 1.913 to 2.123 | 0.0031 to 0.0086 |
| Y–O | 18 | 2.262 | 0.0003 | 0.0027 | 0.0041 | 2.230 to 2.282 | 0.0036 to 0.0044 |

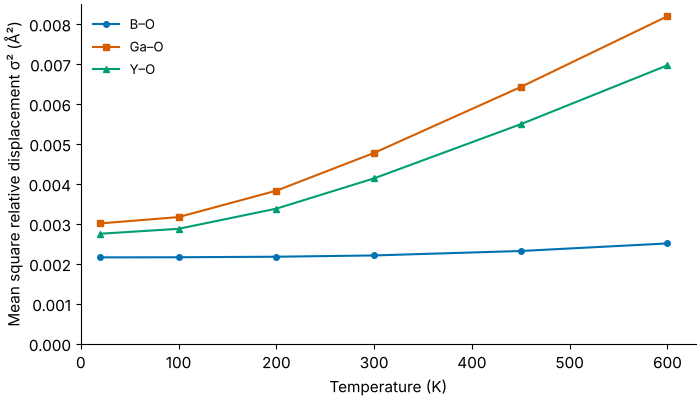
The mean σ² of each kind of near contact in F1. A stiff bond has a small value that rises slowly.

### Pair distribution

Every pair within 13.5 Å adds a Gaussian of variance σ² at its distance. With ρᵢⱼ(r) the pairs of two elements per Å and per atom, each counted from both of its atoms, ρ the atoms per Å³ and w an element's weight, G(r) = Σ wᵢ·wⱼ·ρᵢⱼ(r)/(⟨w⟩²·r) − 4πr·ρ. Here ρ = 1/9.620. For X-rays w is taken as the atomic number, and for neutrons it is the natural element's scattering length in pymatgen's table. At 300 K, in 1/Å²:

| r (Å) | X-rays | neutrons |
| --- | --- | --- |
| 1.20 | −1.57 | −1.56 |
| 1.30 | −1.14 | 0.17 |
| 1.40 | −0.25 | 3.46 |
| 1.50 | −1.90 | −1.78 |
| 1.60 | −2.09 | −2.09 |
| 1.70 | −2.22 | −2.22 |
| 1.80 | −2.07 | −2.14 |
| 1.90 | 1.11 | 0.19 |
| 2.00 | 2.70 | 1.34 |
| 2.10 | −0.37 | −1.00 |
| 2.20 | 0.72 | −0.54 |
| 2.30 | 1.47 | 0.77 |
| 2.40 | −1.34 | 0.09 |
| 2.50 | −3.05 | −2.79 |
| 2.60 | −3.09 | −2.68 |
| 2.70 | −2.23 | −0.48 |
| 2.80 | −0.90 | 2.33 |
| 2.90 | 0.77 | 4.17 |
| 3.00 | 0.79 | 2.99 |
| 3.10 | 0.15 | 1.23 |
| 3.20 | 0.45 | 0.98 |
| 3.30 | 1.15 | 1.67 |
| 3.40 | −1.00 | −0.38 |
| 3.50 | −2.35 | −2.41 |
| 3.60 | 1.71 | −1.85 |
| 3.70 | 6.20 | −0.36 |
| 3.80 | 3.92 | 0.10 |
| 3.90 | −0.13 | 0.04 |
| 4.00 | −0.46 | 0.61 |
| 4.10 | 0.59 | 1.24 |
| 4.20 | 0.03 | 0.12 |
| 4.30 | −1.42 | −1.25 |
| 4.40 | −1.56 | −1.54 |
| 4.50 | −0.55 | −0.50 |
| 4.60 | 2.50 | 1.24 |
| 4.70 | 4.90 | 2.36 |
| 4.80 | 0.59 | 0.59 |
| 4.90 | −2.33 | −0.68 |
| 5.00 | −2.93 | −1.38 |
| 5.10 | −3.59 | −1.96 |
| 5.20 | −4.33 | −2.58 |
| 5.30 | −4.74 | −3.08 |
| 5.40 | −3.22 | −1.71 |
| 5.50 | 0.35 | 1.07 |
| 5.60 | 3.32 | 2.26 |
| 5.70 | 4.84 | 1.95 |
| 5.80 | 4.61 | 2.15 |
| 5.90 | 6.78 | 3.54 |
| 6.00 | 5.74 | 2.49 |
| 6.10 | −0.88 | −0.53 |
| 6.20 | −4.40 | −2.03 |
| 6.30 | −4.52 | −2.30 |
| 6.40 | −3.71 | −2.17 |
| 6.50 | −2.19 | −1.38 |
| 6.60 | −0.09 | 0.10 |
| 6.70 | 0.95 | 1.16 |
| 6.80 | 0.32 | 1.48 |
| 6.90 | −0.89 | 1.43 |
| 7.00 | −1.77 | 0.82 |
| 7.10 | −1.80 | 0.52 |
| 7.20 | −0.55 | 1.44 |
| 7.30 | 1.35 | 2.38 |
| 7.40 | 2.37 | 1.11 |
| 7.50 | 4.50 | 0.05 |
| 7.60 | 5.57 | −0.97 |
| 7.70 | 0.79 | −2.61 |
| 7.80 | −2.78 | −3.06 |
| 7.90 | −3.74 | −3.14 |
| 8.00 | −3.18 | −2.54 |

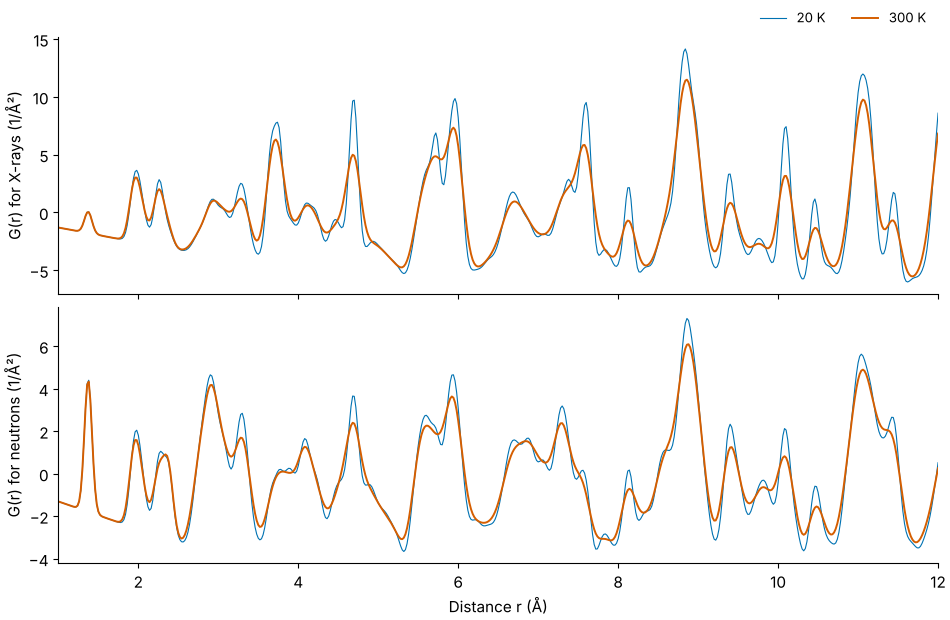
The reduced pair distribution function of F1 at 20 and 300 K, weighted for X-rays and for neutrons. The peaks' widths come from harmonic vibration alone, with no instrument's blur.

### Kinetic energies and isotopes

An atom's kinetic energy K is half of its share of every mode's energy, and its mean force constant is its mass times its mean square angular frequency. K exceeds the classical 3kT/2 by an amount that, when hot, goes as the force constant over the mass, so among one element's sites the stiffest draws the heavy isotopes most. Modes too soft to count elsewhere are given their classical energy here. For a nominal isotope one unit heavier than the element's mean mass m, whether or not it has one, ln β = (K/kT − 3/2)/(m + 1), to first order in the mass. For the first site below at 300 K that is (91.514/25.852 − 1.5)/(10.81 + 1) = 172.73×10⁻³. Between two phases at equilibrium the difference of their 1000 ln β is the vibrational part of the fractionation, per thousand. In the heaviest elements the nucleus's size matters more.

| Element | Atoms | Nearest neighbour (Å) | K at 20 K (meV) | K at 300 K | K at 600 K | Force constant (N/m) | 1000 ln β at 300 K | At 600 K |
| --- | --- | --- | --- | --- | --- | --- | --- | --- |
| B | 2 | 1.366 | 86.271 | 91.514 | 111.391 | 659 | 172.73 | 55.41 |
| B | 2 | 1.364 | 85.187 | 90.407 | 110.497 | 639 | 169.10 | 53.95 |
| B | 2 | 1.369 | 85.703 | 90.943 | 110.895 | 647 | 170.86 | 54.60 |
| B | 2 | 1.373 | 84.536 | 89.784 | 109.996 | 627 | 167.06 | 53.13 |
| O | 2 | 1.369 | 50.126 | 61.646 | 90.993 | 368 | 52.04 | 15.29 |
| O | 2 | 1.380 | 49.432 | 60.865 | 90.398 | 349 | 50.26 | 14.61 |
| O | 2 | 1.376 | 50.015 | 61.453 | 90.816 | 362 | 51.60 | 15.09 |
| O | 2 | 1.364 | 52.434 | 63.099 | 91.851 | 392 | 55.34 | 16.26 |
| O | 2 | 1.366 | 49.887 | 61.445 | 90.875 | 365 | 51.58 | 15.15 |
| O | 2 | 1.373 | 51.206 | 62.101 | 91.179 | 372 | 53.07 | 15.50 |
| O | 2 | 1.384 | 48.846 | 60.238 | 90.014 | 339 | 48.83 | 14.17 |
| O | 2 | 1.378 | 49.651 | 61.257 | 90.700 | 359 | 51.15 | 14.96 |
| O | 2 | 1.374 | 49.102 | 60.807 | 90.421 | 351 | 50.13 | 14.64 |
| O | 2 | 1.379 | 50.265 | 61.197 | 90.608 | 356 | 51.01 | 14.85 |
| O | 2 | 1.369 | 49.132 | 60.967 | 90.577 | 356 | 50.49 | 14.82 |
| O | 2 | 1.390 | 47.529 | 59.302 | 89.422 | 322 | 46.70 | 13.50 |
| Ga | 2 | 1.913 | 21.954 | 43.619 | 80.091 | 286 | 2.65 | 0.69 |
| Ga | 2 | 1.940 | 21.376 | 43.428 | 79.988 | 274 | 2.54 | 0.67 |
| Ga | 1 | 2.030 | 18.819 | 42.266 | 79.370 | 204 | 1.91 | 0.50 |
| Y | 1 | 2.230 | 17.788 | 42.336 | 79.418 | 268 | 1.53 | 0.40 |
| Y | 1 | 2.277 | 16.499 | 41.770 | 79.114 | 223 | 1.29 | 0.34 |
| Y | 1 | 2.264 | 17.125 | 41.979 | 79.224 | 239 | 1.38 | 0.36 |

## Limits

The motion is harmonic, so the peaks are symmetric. These values have no error bar of their own. No separate long-range electric term is added to the phonons, so the splitting of longitudinal from transverse optical modes is missing at Γ and rough near it. Neutrons are strongly absorbed by natural B, and that absorption is left out.
